# Inelastic neutron scattering: Cd5Bi6PbO18F6, polymorph F1-3

The nominal charges in Cd5Bi6PbO18F6 are Cd +2, Bi +5, Pb +2, O -2 and F -1.

The phonons here are calculated in the learned interatomic potential that was used for the structure search.

A neutron that creates a phonon loses that phonon's energy, so the scattering at each momentum transfer Q maps the spectrum. For one mode of angular frequency ω and eigenvector e, the strength is |Σ b·exp(−Q·U·Q/2)·(Q·e)/√m|²·(n + 1)·ħ/(2ω). Σ runs over the primitive cell's N atoms, b is the natural element's coherent scattering length in pymatgen's table, U the atom's mean square displacement, m its mass and n the mode's occupation. The dynamical matrix is taken at Q with the atoms' positions in its phases, so e already holds the phase factor through which the atoms interfere. S(Q, E) is the sum of the strengths in an energy bin, averaged over the directions of Q, and divided by N and by the bin's width. Modes under 0.1 THz are left out.

## Polymorph F1-3

The phonons are the learned potential's, from a supercell of 2520 atoms. In each of 40 shells of Q, 0.25 1/Å thick, 100 vectors were drawn at random. The table gives S(Q, E) in thousandths of fm² per meV and atom, averaged over ranges of Q in 1/Å. Empty rows are skipped. Below the optical modes the scattering comes from few of the vectors, and is the least sure. Warming fills the low modes, but its thermal factor also weakens every one-phonon line, so the warm spectrum can lie under the cold one at high energies.

| Energy (meV) | 20 K, Q 0 to 2 | 20 K, Q 2 to 4 | 20 K, Q 4 to 6 | 20 K, Q 6 to 8 | 20 K, Q 8 to 10 | 300 K, Q 2 to 10 |
| --- | --- | --- | --- | --- | --- | --- |
| 0.0 to 2.6 | 0.5 | 8.0 | 16.2 | 40.9 | 53.7 | 182.0 |
| 2.6 to 5.2 | 2.5 | 33.2 | 75.8 | 146.2 | 219.4 | 409.5 |
| 5.2 to 7.8 | 5.7 | 54.8 | 135.9 | 247.2 | 325.7 | 380.0 |
| 7.8 to 10.4 | 4.9 | 44.5 | 105.6 | 190.1 | 253.5 | 231.4 |
| 10.4 to 13.0 | 5.4 | 43.4 | 105.1 | 180.7 | 231.4 | 153.1 |
| 13.0 to 15.6 | 3.1 | 25.7 | 61.3 | 108.8 | 149.9 | 92.1 |
| 15.6 to 18.1 | 5.1 | 33.0 | 82.1 | 144.6 | 189.9 | 101.6 |
| 18.1 to 20.7 | 3.5 | 25.4 | 61.6 | 107.3 | 145.1 | 78.8 |
| 20.7 to 23.3 | 2.3 | 18.2 | 46.1 | 79.0 | 113.4 | 58.8 |
| 23.3 to 25.9 | 1.7 | 14.0 | 36.2 | 61.4 | 85.9 | 39.7 |
| 25.9 to 28.5 | 1.7 | 13.6 | 35.8 | 63.3 | 90.4 | 42.9 |
| 28.5 to 31.1 | 1.2 | 10.9 | 27.6 | 47.2 | 68.5 | 32.9 |
| 31.1 to 33.7 | 1.6 | 13.0 | 34.1 | 61.6 | 88.2 | 39.9 |
| 33.7 to 36.3 | 1.2 | 8.4 | 22.2 | 39.3 | 54.0 | 25.9 |
| 36.3 to 38.9 | 1.0 | 7.1 | 17.4 | 31.1 | 44.7 | 20.6 |
| 38.9 to 41.5 | 1.6 | 9.8 | 27.4 | 45.7 | 66.7 | 29.2 |
| 41.5 to 44.1 | 1.2 | 7.0 | 19.3 | 32.1 | 46.7 | 20.3 |
| 44.1 to 46.7 | 0.7 | 5.2 | 13.6 | 23.3 | 34.1 | 14.7 |
| 46.7 to 49.2 | 0.6 | 4.1 | 11.2 | 20.4 | 29.8 | 12.6 |
| 49.2 to 51.8 | 1.2 | 6.8 | 16.8 | 31.7 | 45.9 | 18.8 |
| 51.8 to 54.4 | 1.4 | 9.9 | 26.3 | 43.8 | 68.1 | 27.7 |
| 54.4 to 57.0 | 1.0 | 5.6 | 14.5 | 26.1 | 38.1 | 15.4 |
| 57.0 to 59.6 | 0.5 | 3.1 | 8.1 | 15.1 | 22.1 | 9.3 |
| 59.6 to 62.2 | 0.6 | 4.3 | 10.4 | 19.3 | 28.1 | 12.0 |
| 62.2 to 64.8 | 0.9 | 5.3 | 13.2 | 23.2 | 33.6 | 14.4 |
| 64.8 to 67.4 | 0.9 | 4.5 | 12.2 | 20.7 | 31.6 | 12.8 |
| 67.4 to 70.0 | 0.6 | 3.1 | 8.4 | 15.0 | 21.5 | 8.9 |
| 70.0 to 72.6 | 0.7 | 3.2 | 8.7 | 15.0 | 21.9 | 8.9 |
| 72.6 to 75.2 | 0.9 | 3.7 | 10.0 | 17.6 | 26.9 | 10.8 |
| 75.2 to 77.8 | 0.7 | 2.9 | 7.9 | 13.5 | 19.9 | 8.0 |
| 77.8 to 80.3 | 0.5 | 2.0 | 5.6 | 9.9 | 15.1 | 5.7 |
| 80.3 to 82.9 | 0.0 | 0.2 | 0.4 | 0.8 | 1.2 | 0.4 |
| 82.9 to 85.5 | 0.4 | 1.6 | 4.3 | 7.3 | 10.5 | 3.9 |
| 194.4 to 197.0 | 0.2 | 2.1 | 3.0 | 4.4 | 8.1 | 1.1 |

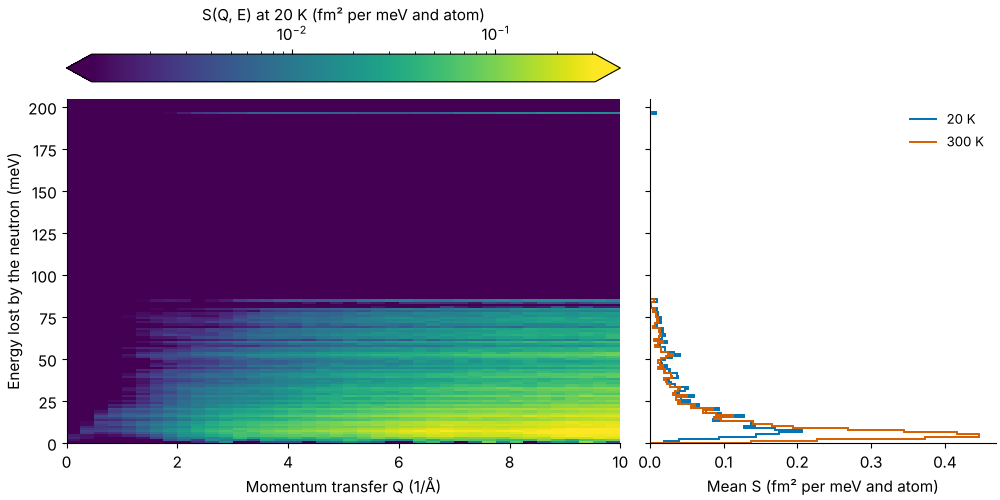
The coherent one-phonon scattering by a powder of F1-3 at 20 K (left, on a logarithmic scale), and its mean over Q from 2 to 10 1/Å at two temperatures (right). The speckle comes from sampling 100 vectors in each shell of Q.

These are the peaks of the mean spectrum at 20 K. A peak is a bin, 1.30 meV wide, that stands over three combined standard errors above the dip between it and any higher one. The search starts after the first bin that lies wholly above 0.1 THz, and at most the ten highest are listed.

| Energy (meV) | THz | S (fm² per meV and atom) | Standard error of S over ten batches of directions |
| --- | --- | --- | --- |
| 7.1 | 1.72 | 0.2070 | ±0.0027 |
| 11.0 | 2.66 | 0.1424 | ±0.0011 |
| 16.2 | 3.92 | 0.1281 | ±0.0014 |
| 20.1 | 4.86 | 0.0940 | ±0.0007 |
| 22.7 | 5.48 | 0.0672 | ±0.0013 |
| 25.3 | 6.11 | 0.0549 | ±0.0009 |
| 27.9 | 6.74 | 0.0597 | ±0.0011 |
| 33.0 | 7.99 | 0.0512 | ±0.0009 |
| 39.5 | 9.56 | 0.0384 | ±0.0009 |
| 52.5 | 12.69 | 0.0413 | ±0.0003 |

## Limits

As a test, six supercells were drawn from the harmonic phonons' own distribution of displacements, with zero-point motion. This is the rms force that the harmonic constants miss in them, as a share of the whole, at the first of 100, 300 and 600 K where it passes 40%. The test's supercell is smaller than the phonons', and has harmonic constants of its own. A large share need not shift an element's mean frequency much.

| T (K) | All atoms of F1-3 | O | F | Cd | Pb | Bi |
| --- | --- | --- | --- | --- | --- | --- |
| 100 | 56% | 61% | 22% | 25% | 17% | 22% |

The bars cover the sampling alone. Incoherent scattering, absorption, scattering by several phonons and the modes' widths are left out, as is which Q and E an instrument can reach. In F1-3 56% of the rms force at 100 K isn't harmonic, so its values at that temperature and above are rough. No separate long-range electric term is added to the phonons, so the splitting of longitudinal from transverse optical modes is missing at Γ and rough near it. Neutrons are strongly absorbed by natural Cd, and that absorption is left out. The potential has no spins, and magnetic scattering is left out. The scattering length of Cd is complex and depends on energy, and one real number is used for it.
